# Isotope shifts of the vibrations: Mg3Ga2B4O12, polymorph F2

The nominal charges in Mg3Ga2B4O12 are Mg +2, Ga +3, B +3 and O -2.

The state of this polymorph that was run is F2-1.

The modes are from r²SCAN+rVV10, in our DFT code.

Changing an isotope changes the masses and leaves the force constants alone, so the shifts show which atoms each line belongs to. The dynamical matrix was built again from the force constants that were calculated for the vibrations at Γ, with each of the elements below in turn given another mass, and modes were paired by the overlap of their eigenvectors. A star marks a pair whose squared overlap is under 0.7, where the new mass mixes neighbouring modes and the shift means little. The masses are physical constants.

| Element | Usual mass (amu) | Substituted mass (amu) |
| --- | --- | --- |
| B | 10.810 | 10.013 |
| O | 15.999 | 17.999 |
| Mg | 24.305 | 25.983 |
| Ga | 69.723 | 70.925 |

| cm⁻¹ | Symmetry | B's share (%), and shift with ¹⁰B (cm⁻¹) | O's share (%), and shift with ¹⁸O (cm⁻¹) | Mg's share (%), and shift with ²⁶Mg (cm⁻¹) | Ga's share (%), and shift with ⁷¹Ga (cm⁻¹) |
| --- | --- | --- | --- | --- | --- |
| 127.3 | A | 9, 0.43 | 43, -3.29 | 23, -0.99 | 25, -0.28 |
| 127.7 | A | 9, 0.43 | 43, -3.30 | 23, -1.01 | 25, -0.28 |
| 141.6 | A | 6, 0.33 | 28, -2.52 | 5, -0.25 | 60, -0.73 |
| 144.0 | A | 7, 0.35 | 29, -2.65 | 6, -0.29 | 58, -0.72 |
| 160.5 | A | 1, 0.05 | 14, -1.45 | 4, -0.25 | 81, -1.11 |
| 161.6 | A | 1, 0.06 | 13, -1.43 | 3, -0.19 | 82, -1.14 |
| 165.0 | A | 2, 0.11 | 14, -1.57 | 12, -0.74 | 72, -1.01 |
| 167.5 | A | 3, 0.17 | 20, -1.96 | 9, -0.54 | 69, -0.99 |
| 171.2 | A | 3, 0.16 | 16, -1.75 | 13, -0.77 | 69, -1.01 |
| 173.0 | A | 3, 0.21 | 17, -1.81 | 13, -0.77 | 67, -0.99 |
| 176.6 | A | 4, 0.25 | 20, -2.24 | 12, -0.75 | 64, -0.97 |
| 182.3 | A | 2, 0.14 | 21, -2.47 | 22, -1.54 | 55, -0.86 |
| 186.2 | A | 4, 0.25 | 28, -3.29 | 54, -3.40 | 15, -0.24 |
| 186.8 | A | 5, 0.32 | 30, -3.48 | 53, -3.25 | 12, -0.20 |
| 188.9 | A | 3, 0.21 | 28, -3.28 | 39, -2.50 | 30, -0.48 |
| 203.8 | A | 5, 0.39 | 43, -5.53 | 30, -2.68 | 22, -0.41 |
| 208.0 | A | 6, 0.47 | 41, -5.50 | 29, -1.57 | 25, -0.43 |
| 209.8 | A | 8, 0.64 | 45, -6.21 | 11, -0.73 | 36, -0.65 |
| 213.3 | A | 5, 0.41 | 32, -4.60 | 11, -0.81 | 51, -0.95 |
| 218.8 | A | 7, 0.55 | 35, -4.44 | 12, -0.89 | 47, -0.87 |
| 223.3 | A | 5, 0.38 | 26, -3.59* | 14, -1.10 | 55, -1.07 |
| 226.7 | A | 7, 0.56 | 56, -8.42* | 25, -2.71* | 13, -0.24 |
| 229.4 | A | 5, 0.40 | 45, -8.20 | 36, -3.59* | 13, -0.27 |
| 232.3 | A | 6, 0.45 | 55, -9.07* | 34, -2.50* | 6, -0.09 |
| 232.6 | A | 7, 0.64 | 47, -4.45* | 25, -1.14* | 21, -0.46 |
| 235.1 | A | 5, 0.42 | 41, -5.29* | 33, -2.28 | 21, -0.40 |
| 237.7 | A | 7, 0.62 | 40, -4.35* | 15, -1.12 | 38, -0.75 |
| 240.8 | A | 8, 0.72 | 62, -8.85* | 16, -1.34 | 14, -0.29 |
| 245.4 | A | 6, 0.53 | 39, -6.45 | 23, -2.01 | 32, -0.66 |
| 247.5 | A | 8, 0.68 | 46, -7.49 | 21, -1.84 | 25, -0.54 |
| 250.9 | A | 6, 0.57 | 43, -6.33 | 32, -2.52 | 18, -0.39 |
| 252.8 | A | 7, 0.63 | 49, -7.11 | 21, -1.69 | 23, -0.49 |
| 256.6 | A | 9, 0.80 | 63, -7.84* | 16, -1.44 | 12, -0.27 |
| 257.8 | A | 7, 0.70 | 63, -10.36* | 15, -1.29 | 14, -0.30 |
| 259.2 | A | 7, 0.63 | 62, -8.56 | 15, -1.23 | 17, -0.37 |
| 263.7 | A | 6, 0.55 | 57, -8.92 | 14, -1.33 | 24, -0.53 |
| 265.1 | A | 7, 0.74 | 52, -7.97 | 21, -2.01 | 20, -0.44 |
| 272.9 | A | 9, 0.91 | 45, -7.41 | 36, -3.36 | 10, -0.23 |
| 273.2 | A | 7, 0.71 | 49, -8.00 | 35, -3.14 | 9, -0.19 |
| 278.2 | A | 8, 0.79 | 51, -8.85 | 34, -3.29 | 8, -0.19 |
| 279.2 | A | 7, 0.76 | 51, -8.70 | 28, -2.67 | 13, -0.30 |
| 283.1 | A | 9, 0.91 | 46, -8.07 | 36, -3.43 | 9, -0.22 |
| 288.7 | A | 10, 1.08 | 46, -8.10 | 35, -3.46 | 9, -0.22 |
| 290.5 | A | 11, 1.15 | 49, -9.19 | 35, -3.61 | 5, -0.12 |
| 293.8 | A | 5, 0.58 | 61, -9.67 | 22, -2.09 | 11, -0.28 |
| 299.6 | A | 4, 0.48 | 66, -12.88 | 19, -2.45 | 10, -0.26 |
| 301.4 | A | 5, 0.52 | 65, -11.33 | 22, -2.07 | 8, -0.21 |
| 302.9 | A | 6, 0.70 | 67, -12.27 | 20, -2.55 | 6, -0.16 |
| 304.6 | A | 4, 0.43 | 54, -10.07* | 32, -3.40 | 10, -0.25 |
| 305.4 | A | 7, 0.81 | 60, -11.07* | 29, -3.06* | 4, -0.09 |
| 307.3 | A | 7, 0.86 | 52, -9.77* | 36, -3.51* | 4, -0.11 |
| 309.1 | A | 3, 0.41 | 62, -9.96* | 25, -2.23 | 9, -0.23 |
| 318.7 | A | 4, 0.39 | 74, -13.74 | 17, -1.91 | 5, -0.14 |
| 319.9 | A | 3, 0.36 | 68, -12.33 | 25, -2.65 | 4, -0.11 |
| 324.6 | A | 6, 0.71 | 73, -13.90 | 12, -1.23 | 9, -0.31 |
| 324.7 | A | 7, 0.84 | 68, -12.76 | 14, -1.52 | 11, -0.22 |
| 330.0 | A | 5, 0.64 | 76, -14.68 | 15, -1.71 | 4, -0.10 |
| 333.2 | A | 9, 1.11 | 72, -13.23 | 13, -1.11* | 5, -0.14 |
| 333.7 | A | 7, 0.89 | 74, -14.61 | 16, -2.32* | 3, -0.08 |
| 336.3 | A | 7, 0.88 | 72, -14.30* | 18, -2.01 | 3, -0.09 |
| 336.9 | A | 7, 0.94 | 73, -14.11* | 14, -1.55 | 5, -0.14 |
| 338.4 | A | 6, 0.72 | 77, -15.39 | 15, -1.83 | 2, -0.04 |
| 340.6 | A | 11, 1.31 | 82, -15.90 | 4, -0.32 | 2, -0.07 |
| 341.9 | A | 5, 0.79 | 68, -13.95 | 21, -2.68 | 6, -0.16 |
| 346.3 | A | 10, 1.22 | 73, -14.23 | 12, -1.32 | 6, -0.17 |
| 352.9 | A | 9, 1.18 | 67, -14.49* | 16, -2.06 | 8, -0.23 |
| 354.7 | A | 7, 0.93 | 69, -13.02* | 19, -2.01 | 5, -0.14 |
| 360.7 | A | 7, 0.93 | 77, -16.34* | 14, -1.72 | 2, -0.06 |
| 361.5 | A | 7, 0.90 | 79, -16.44* | 12, -1.45 | 2, -0.05 |
| 364.6 | A | 7, 0.89 | 76, -15.91 | 16, -1.89 | 2, -0.05 |
| 366.4 | A | 9, 1.21 | 72, -15.61 | 15, -1.82 | 4, -0.13 |
| 367.9 | A | 8, 1.13 | 69, -14.14* | 19, -2.22 | 5, -0.14 |
| 369.9 | A | 8, 1.06 | 70, -14.69 | 17, -2.12 | 5, -0.15 |
| 371.6 | A | 10, 1.44 | 70, -15.24 | 16, -1.88 | 4, -0.12 |
| 375.8 | A | 7, 0.97 | 71, -15.33 | 19, -2.29 | 3, -0.11 |
| 378.7 | A | 12, 1.61 | 70, -15.55 | 14, -1.85 | 4, -0.14 |
| 384.1 | A | 9, 1.28 | 67, -14.94 | 16, -2.11 | 8, -0.27 |
| 387.0 | A | 9, 1.30 | 67, -14.81 | 18, -2.42 | 6, -0.19 |
| 387.9 | A | 11, 1.60 | 75, -16.86 | 10, -1.14 | 4, -0.12 |
| 394.0 | A | 8, 1.14 | 72, -16.34 | 15, -2.01 | 5, -0.17 |
| 395.3 | A | 7, 1.08 | 74, -16.53 | 13, -1.67 | 6, -0.20 |
| 398.4 | A | 8, 1.14 | 65, -14.62 | 24, -3.20 | 4, -0.12 |
| 402.8 | A | 6, 0.86 | 62, -14.55 | 29, -4.13 | 3, -0.12 |
| 404.8 | A | 6, 0.89 | 65, -15.02 | 25, -3.17 | 5, -0.16 |
| 406.9 | A | 6, 0.94 | 58, -14.23 | 32, -4.17 | 4, -0.12 |
| 410.6 | A | 7, 1.11 | 63, -15.19* | 26, -3.71 | 4, -0.12 |
| 412.2 | A | 9, 1.45 | 64, -13.97* | 22, -2.60 | 5, -0.16 |
| 415.8 | A | 8, 1.17 | 62, -15.13 | 26, -3.51 | 4, -0.14 |
| 418.7 | A | 7, 1.13 | 64, -15.81 | 26, -3.79 | 2, -0.09 |
| 421.7 | A | 7, 1.04 | 67, -16.27 | 22, -3.13 | 3, -0.12 |
| 422.2 | A | 6, 0.99 | 55, -13.86 | 37, -5.42 | 3, -0.11 |
| 422.4 | A | 9, 1.45 | 65, -15.85 | 21, -2.85 | 4, -0.15 |
| 428.2 | A | 5, 0.83 | 59, -14.45 | 35, -4.70 | 1, -0.02 |
| 431.4 | A | 6, 1.02 | 67, -15.84 | 24, -3.15 | 2, -0.08 |
| 438.5 | A | 4, 0.66 | 49, -14.69* | 46, -7.25 | 2, -0.06 |
| 440.9 | A | 7, 1.07 | 41, -12.74* | 50, -7.59* | 2, -0.07 |
| 446.3 | A | 10, 1.67 | 56, -15.15* | 29, -3.54 | 4, -0.16 |
| 448.1 | A | 9, 1.38 | 68, -17.99* | 22, -3.43* | 2, -0.07 |
| 448.7 | A | 8, 1.31 | 65, -11.99* | 25, -2.79* | 3, -0.10 |
| 450.2 | A | 8, 1.33 | 66, -17.18 | 24, -3.38 | 2, -0.07 |
| 454.0 | A | 6, 1.03 | 61, -10.71* | 32, -4.09 | 2, -0.07 |
| 455.5 | A | 9, 1.49 | 64, -16.49* | 26, -3.44 | 1, -0.06 |
| 457.4 | A | 11, 1.77 | 70, -19.02* | 15, -2.33* | 4, -0.16 |
| 458.6 | A | 9, 1.72 | 67, -17.47* | 20, -2.40* | 3, -0.11 |
| 461.6 | A | 12, 1.99 | 69, -17.63* | 15, -2.26 | 4, -0.16 |
| 463.9 | A | 12, 2.09 | 68, -17.41 | 17, -2.05 | 4, -0.16 |
| 465.9 | A | 12, 2.05 | 66, -17.59 | 18, -2.65 | 4, -0.15 |
| 468.0 | A | 12, 2.18 | 64, -16.52 | 19, -2.57 | 4, -0.15 |
| 471.6 | A | 9, 1.61 | 57, -14.83 | 33, -4.67 | 1, -0.04 |
| 479.6 | A | 18, 3.20 | 65, -18.00 | 16, -2.47 | 1, -0.05 |
| 501.9 | A | 21, 3.96 | 50, -14.61 | 26, -3.99 | 2, -0.10 |
| 507.4 | A | 3, 0.46 | 28, -7.18 | 68, -11.30 | 1, -0.02 |
| 508.3 | A | 2, 0.44 | 27, -7.15 | 71, -11.72 | 0, -0.02 |
| 510.9 | A | 24, 4.65 | 62, -17.18 | 12, -1.52 | 2, -0.08 |
| 628.1 | A | 5, 1.25 | 92, -33.21 | 2, -0.43 | 0, -0.02 |
| 632.3 | A | 6, 1.29 | 92, -33.45 | 2, -0.40 | 0, -0.02 |
| 637.2 | A | 6, 1.44 | 91, -33.51 | 2, -0.44 | 0, -0.01 |
| 641.3 | A | 6, 1.39 | 92, -33.95 | 2, -0.38 | 0, -0.01 |
| 645.4 | A | 5, 1.31 | 91, -33.85 | 3, -0.58 | 0, -0.03 |
| 647.1 | A | 6, 1.29 | 92, -34.20 | 2, -0.34 | 1, -0.05 |
| 649.8 | A | 6, 1.37 | 91, -34.15 | 2, -0.42 | 1, -0.05 |
| 651.4 | A | 5, 1.21 | 91, -33.83 | 3, -0.67 | 1, -0.04 |
| 654.0 | A | 6, 1.33 | 91, -34.39 | 2, -0.39 | 1, -0.06 |
| 658.9 | A | 5, 1.11 | 90, -34.14 | 4, -0.94 | 0, -0.02 |
| 662.4 | A | 7, 1.78 | 91, -34.58 | 2, -0.41 | 0, 0.00 |
| 663.7 | A | 7, 1.76 | 91, -34.71 | 2, -0.40 | 0, -0.01 |
| 664.5 | A | 7, 1.78 | 90, -34.43 | 2, -0.51 | 0, -0.02 |
| 666.6 | A | 7, 1.60 | 91, -34.75 | 2, -0.29 | 1, -0.06 |
| 668.3 | A | 7, 1.71 | 90, -34.67 | 2, -0.44 | 1, -0.05 |
| 669.6 | A | 7, 1.71 | 91, -35.02 | 2, -0.32 | 1, -0.03 |
| 671.7 | A | 7, 1.69 | 91, -35.16 | 2, -0.38 | 0, -0.02 |
| 672.8 | A | 8, 1.81 | 90, -34.94 | 2, -0.41 | 0, -0.02 |
| 673.1 | A | 7, 1.77 | 91, -35.22 | 2, -0.33 | 0, -0.02 |
| 675.6 | A | 7, 1.73 | 91, -35.28 | 2, -0.43 | 0, -0.01 |
| 677.4 | A | 7, 1.58 | 89, -34.62 | 4, -0.69 | 1, -0.05 |
| 680.7 | A | 7, 1.72 | 91, -35.67 | 1, -0.15 | 1, -0.07 |
| 689.1 | A | 9, 2.12 | 90, -36.03 | 0, -0.08 | 1, -0.03 |
| 692.4 | A | 8, 2.01 | 91, -36.27 | 0, -0.08 | 1, -0.05 |
| 700.7 | A | 72, 20.07 | 28, -10.41 | 0, -0.05 | 0, -0.01 |
| 706.3 | A | 68, 19.11 | 31, -11.96 | 1, -0.14 | 0, -0.01 |
| 706.6 | A | 68, 19.20 | 31, -11.86 | 1, -0.14 | 0, -0.01 |
| 727.2 | A | 67, 19.36 | 33, -12.80 | 0, -0.06 | 0, -0.01 |
| 728.7 | A | 68, 19.78 | 31, -12.29 | 0, -0.05 | 0, -0.01 |
| 736.5 | A | 67, 19.76 | 32, -12.74 | 0, -0.06 | 0, -0.01 |
| 737.6 | A | 69, 20.20 | 31, -12.20 | 0, -0.04 | 0, -0.01 |
| 756.1 | A | 59, 17.84 | 40, -16.28 | 1, -0.17 | 0, -0.03 |
| 784.2 | A | 54, 16.85 | 41, -17.99 | 3, -0.76 | 2, -0.12 |
| 785.4 | A | 74, 22.81 | 26, -10.95 | 1, -0.17 | 0, 0.00 |
| 785.8 | A | 74, 22.85 | 26, -10.91 | 1, -0.18 | 0, 0.00 |
| 810.8 | A | 65, 20.79 | 33, -14.72 | 1, -0.38 | 1, -0.07 |
| 918.0 | A | 3, 1.06 | 97, -50.60 | 0, -0.14 | 0, -0.01 |
| 919.1 | A | 3, 1.00 | 97, -50.74 | 0, -0.15 | 0, -0.01 |
| 921.2 | A | 2, 0.84 | 97, -51.12 | 0, -0.13 | 0, 0.00 |
| 932.9 | A | 1, 0.32 | 99, -52.68 | 0, -0.07 | 0, -0.01 |
| 934.8 | A | 2, 0.69 | 97, -51.88 | 1, -0.40 | 0, 0.00 |
| 935.7 | A | 2, 0.68 | 97, -51.73 | 1, -0.29 | 0, 0.00 |
| 936.2 | A | 2, 0.58 | 96, -51.61 | 2, -0.50 | 0, -0.01 |
| 941.8 | A | 1, 0.39 | 98, -53.05 | 0, -0.06 | 0, -0.02 |
| 945.1 | A | 1, 0.38 | 98, -53.24 | 0, -0.06 | 0, -0.02 |
| 946.8 | A | 1, 0.27 | 99, -53.42 | 0, -0.07 | 0, -0.03 |
| 947.5 | A | 1, 0.43 | 98, -53.15 | 0, -0.11 | 0, -0.03 |
| 957.6 | A | 1, 0.42 | 98, -53.79 | 0, -0.10 | 0, -0.03 |
| 1167.3 | A | 76, 34.67 | 24, -15.55 | 0, -0.06 | 0, -0.02 |
| 1171.6 | A | 75, 34.73 | 24, -15.73 | 0, -0.05 | 0, -0.01 |
| 1189.8 | A | 74, 34.57 | 26, -16.95 | 0, -0.07 | 0, -0.01 |
| 1194.0 | A | 74, 34.73 | 26, -16.99 | 0, -0.06 | 0, -0.01 |
| 1206.2 | A | 74, 35.33 | 25, -16.83 | 0, -0.02 | 0, -0.02 |
| 1215.2 | A | 74, 35.27 | 26, -17.42 | 0, -0.01 | 0, -0.02 |
| 1216.4 | A | 73, 34.93 | 27, -17.82 | 0, -0.09 | 0, -0.03 |
| 1225.9 | A | 73, 35.28 | 27, -17.99 | 0, -0.03 | 0, -0.02 |
| 1227.9 | A | 73, 35.39 | 27, -17.94 | 0, -0.05 | 0, -0.02 |
| 1234.3 | A | 73, 35.42 | 27, -18.26 | 0, -0.06 | 0, -0.01 |
| 1262.1 | A | 73, 36.45 | 26, -18.39 | 0, -0.08 | 0, -0.01 |
| 1267.4 | A | 73, 36.21 | 27, -19.00 | 0, -0.06 | 0, -0.01 |
| 1272.2 | A | 73, 36.70 | 26, -18.52 | 0, -0.07 | 0, -0.02 |
| 1279.0 | A | 74, 37.21 | 26, -18.17 | 0, -0.10 | 0, -0.01 |
| 1303.1 | A | 73, 37.34 | 27, -19.31 | 0, -0.08 | 0, -0.02 |
| 1306.7 | A | 72, 37.25 | 27, -19.48 | 0, -0.17 | 0, -0.02 |
| 1311.9 | A | 73, 37.78 | 26, -19.02 | 0, -0.20 | 0, -0.01 |
| 1312.2 | A | 73, 37.88 | 26, -19.12 | 0, -0.05 | 0, -0.02 |
| 1320.4 | A | 73, 37.99 | 26, -19.26 | 0, -0.14 | 0, -0.02 |
| 1328.1 | A | 73, 38.29 | 26, -19.28 | 0, -0.14 | 0, -0.02 |
| 1360.0 | A | 73, 38.83 | 27, -20.30 | 0, -0.15 | 0, -0.01 |
| 1364.0 | A | 73, 39.03 | 27, -20.24 | 0, -0.15 | 0, -0.01 |
| 1368.1 | A | 73, 39.11 | 27, -20.47 | 0, -0.09 | 0, -0.01 |
| 1375.6 | A | 73, 39.30 | 27, -20.62 | 0, -0.08 | 0, -0.01 |

For a small change of mass, or a mode that the element dominates, and unless the mode mixes with a near one of its own symmetry, a shift is close to ω[√(1 − s(1 − m/m′)) − 1], where m and m′ are the two masses and s is the element's share of the kinetic energy. That is exact for a diatomic molecule, and for any mode to first order in the change of mass. For the mode at 958 cm⁻¹ (A) with ¹⁸O that is 957.6 × [√(1 − 0.981 × 0.1111) − 1] = -53.69 cm⁻¹, against -53.79 from the whole matrix. The shifts are harmonic, and leave out the change of volume and the disorder of a mixture of isotopes.

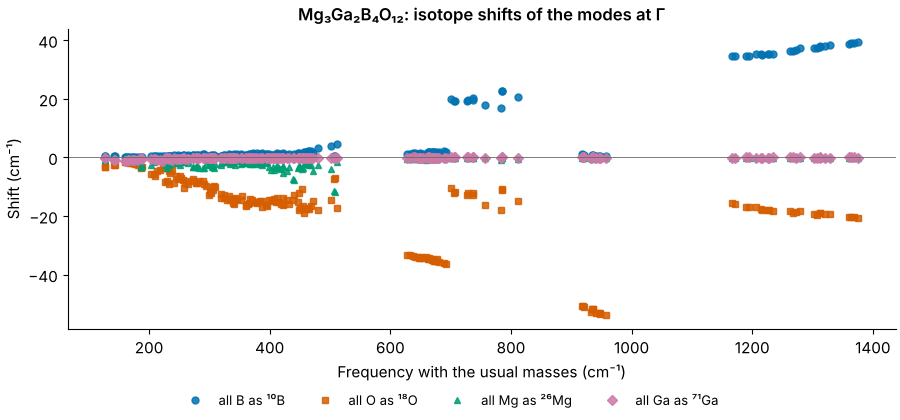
How far each real mode at Γ of polymorph F2 of Mg3Ga2B4O12 moves when all atoms of one element are given another isotope's mass.
